# Band edges against the vacuum: YbVPSe2NO13, polymorph F3

The nominal charges in YbVPSe2NO13 are Yb +3, V +5, P +5, Se +4, N +5 and O -2.

## Set-up

The slabs are cut from polymorph F3, in its state F3-1, as DFT relaxed it. Some spins start up and the others down, as in the lowest order that fits the crystal's cell. No other order or filling of the orbitals was tried in the slabs. U is 5.1 eV on Yb, as calculated for this crystal. The crystal's cell and atoms were relaxed without U, and are kept. The slabs are those of the surface energies, with the same indices.

A crystal's levels have no zero of their own, so a slab ties them to the vacuum. A thin slab's own levels are moved by its faces and by confinement, so the crystal's edges are carried into it instead, by the potential at the cores of the atoms in its middle. The ionisation energy runs from the valence top to the vacuum, and the electron affinity from the conduction bottom. Both depend on the face, through its dipole.

## The crystal

In r²SCAN+rVV10+U on a 4×2×2 mesh, VASP printed the potential at each atom's core, and the levels at the k-points of the two edges:

```
 average (electrostatic) potential at core
       1-130.3753       2-130.3544       3-122.1287       4-122.6760       5-121.6190
       6-122.1937       7-122.1082       8-121.0671       9-121.7859      10-122.6659
      11-120.8177      12-121.8391      13-121.2724      14-121.1160      15-122.6899
      16-121.3604      17-122.6502      18-121.3933      19-121.8616      20-121.4457
      21-120.8119      22-121.3551      23-122.6739      24-122.2216      25-121.6531
      26-121.1220      27-121.9536      28-122.7019      29-136.9198      30-136.5136
      31-106.3528      32-105.7777      33 -62.4253      34 -62.3282      35 -62.9702
      36 -62.7271      37 -78.6092      38 -78.7363

 spin component 1
 k-point     9 :       0.5000    0.0000    0.5000
  band No.  band energies     occupation 
    135       1.0423      1.00000
    136       1.0722      1.00000
    137       1.1828      1.00000
    138       3.4394      0.00000
    139       3.8214      0.00000
    140       3.9686      0.00000

 spin component 1
 k-point     1 :       0.0000    0.0000    0.0000
  band No.  band energies     occupation 
    135       0.9876      1.00000
    136       1.0538      1.00000
    137       1.1144      1.00000
    138       3.0688      0.00000
    139       3.5534      0.00000
    140       3.9845      0.00000
```

The highest filled level is 1.183 eV and the lowest empty one 3.069, on the crystal's own zero. The gap on this mesh is 1.886 eV.

## The (0 1 −1) face

The slab has 76 atoms in 2 repeats of the crystal, and as cut is 17.3 Å thick. No thicker one was run in DFT.

This is VASP's electrostatic energy of an electron, averaged over planes, on the slab's own zero. Each pair is a height above the slab's middle in Å and the energy in eV.

```
−15.77 5.276; −15.27 5.276; −14.77 5.276; −14.27 5.276; −13.77 5.276; −13.27 5.276; −12.77 5.276; −12.27 5.276; −11.77 5.276; −11.27 5.275; −10.77 5.273; −10.27 5.260; −9.77 5.186; −9.27 4.794; −8.77 2.697; −8.27 −0.783; −7.77 −1.174; −7.27 −2.294; −6.77 −2.321; −6.27 −1.252; −5.77 −2.796; −5.27 −3.196; −4.77 −4.321; −4.27 −5.051; −3.77 −7.131; −3.27 −2.870; −2.77 −2.221; −2.27 −2.498; −1.77 −2.284; −1.27 −4.848; −0.77 −3.060; −0.27 −4.156; 0.23 −3.420; 0.73 −1.890; 1.23 −1.830; 1.73 −4.388; 2.23 −3.843; 2.73 −3.852; 3.23 −5.223; 3.73 −6.974; 4.23 −6.757; 4.73 −7.963; 5.23 −7.058; 5.73 −4.628; 6.23 −5.009; 6.73 −2.226; 7.23 −1.583; 7.73 −6.227; 8.23 −5.468; 8.73 1.015; 9.23 3.189; 9.73 3.476; 10.23 3.515; 10.73 3.520; 11.23 3.521; 11.73 3.521; 12.23 3.521; 12.73 3.521; 13.23 3.521; 13.73 3.521; 14.23 3.521; 14.73 3.521; 15.23 3.521; 15.73 3.521
```

The vacuum level, read 1.5 Å from the cell's edge, is 5.276 eV below the slab and 3.521 above it. It changes by 0.000 eV over the next 0.7 Å inward.

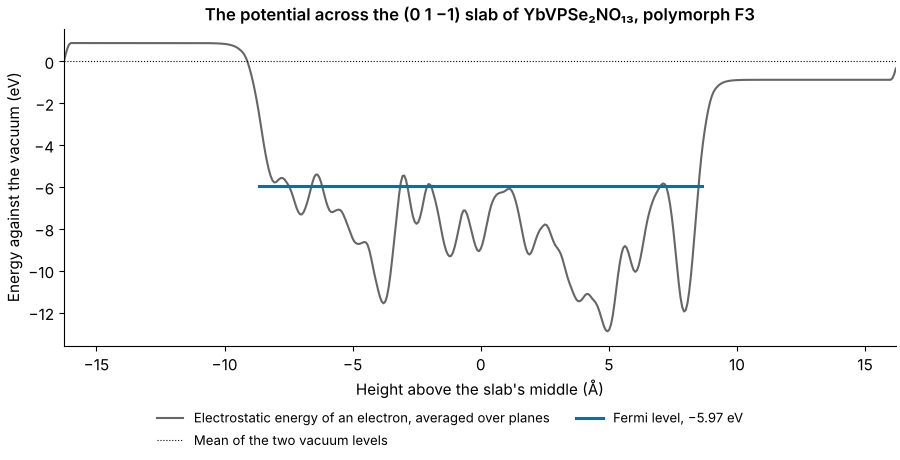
The potential across the (0 1 −1) slab in r²SCAN+rVV10+U, with its Fermi level. The step at the cell's edge is the dipole correction.

```
 E-fermi :  -1.5705     XC(G=0):  -5.5014     alpha+bet : -5.0197
```

The slab's Fermi level is −1.570 eV, so its work function is 6.85 and 5.09 eV below and above. The crystal has a gap and this slab has none, so the face's own states hold the Fermi level, and it gives no band edges.

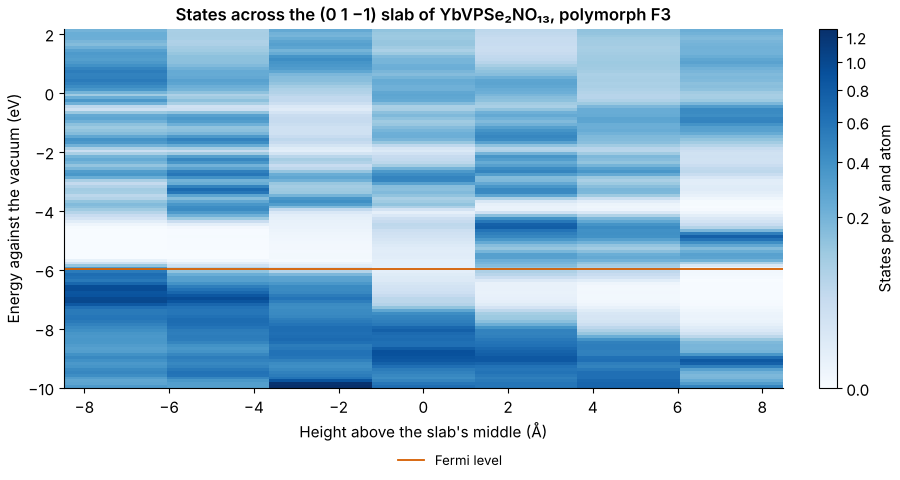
The density of states in slices across the (0 1 −1) slab in r²SCAN+rVV10+U, counting only what lies within the atoms' spheres, with each atom shared between its two nearest slices. It comes from a 4×2×1 mesh with each level broadened by a Gaussian of 0.1 eV, so edges are blurred and a wide band can show false dips. The colour scale is stretched at its low end, so that faint states show.

## Limits

The faces are clean and in vacuum. Water, adsorbates or another termination add dipoles, which would move these levels. Spin–orbit coupling is left out, and would move an edge that lies on a heavy element. An edge that lies in a shell with a U moves with that U, whose own error isn't in the bar, and multiplets are left out. (0 1 −1) gives no band edges, since its slab has no gap, so the face's own states set the potential inside it.
